# Thermal conductivity of the lattice: LiSn2Pd2Cl9, polymorph S1

The DFT runs are in VASP (r²SCAN+rVV10).

The nominal charges in LiSn2Pd2Cl9 are Li +1, Sn +2, Pd +2 and Cl -1.

The phonons here are calculated in the learned interatomic potential that was used for the structure search.

Phonons carry heat in two ways. Each mode travels as a particle until it is scattered, which gives κ = Σ c·v·v·τ/V from its heat capacity c, group velocity v and lifetime τ. Where branches lie closer together than their widths, heat also passes between them like a wave. That second part, the coherence, comes from the terms of the Green–Kubo formula that join two different branches at one wave vector, each weighted by a Lorentzian of their difference in frequency with the sum of their widths. It is negligible in simple crystals, but its share grows with temperature, and it can dominate in large or soft cells. Both need the modes' widths, and so the cubic part of the energy.

## Polymorph S1

The structure (14 atoms in the primitive cell) is at rest in the potential, and its harmonic constants come from a supercell of 1582 atoms.

### How anharmonic it is

Six supercells were drawn at each temperature from the harmonic phonons' own distribution of displacements, with zero-point motion and without modes under 0.3 THz. The measure is the rms of the force that the harmonic constants miss, over the rms of the whole force. The test's supercell is smaller than the phonons', and has harmonic constants of its own. Perturbation theory is taken here to be rough where that passes 0.4.

| T (K) | All atoms | Li | Cl | Pd | Sn |
| --- | --- | --- | --- | --- | --- |
| 100 | 0.209 | 0.402 | 0.224 | 0.163 | 0.194 |
| 300 | 0.361 | 0.723 | 0.381 | 0.221 | 0.310 |
| 600 | 0.482 | 0.832 | 0.495 | 0.327 | 0.405 |

### Third-order force constants

Each atom of the primitive cell was moved by ±0.03 Å along each axis, together with each atom within 6.31 Å of it, in a supercell of 112 atoms. That took 20,520 supercells. From the force F on a third atom, Φ = −[F(+,+) − F(+,−) − F(−,+) + F(−,−)]/(4h²), where h is the step. The constants were kept for the 11,738 ordered sets of three atoms, the first in the primitive cell, that all lie within that range of one another. They should not depend on the order of the three, and averaging over the orders changed them by 0.66%. They should also sum to zero over any one atom, since moving the whole crystal costs nothing. The cut-off breaks that rule slightly, and restoring it changed them by 0.78%.

### Widths

A mode decays into two others, or merges with one, at a rate given by the golden rule, and its width is that rate over 2π. The sum runs over a mesh of 540 wave vectors, of which 272 are distinct, with tetrahedra for the conservation of energy. Natural isotopes add a width that doesn't depend on temperature. Widths here are full widths in THz, and a lifetime is τ = 1/(2π × width). These are the optical modes at Γ. The rule fails for a mode that is wider than its frequency, and overstates the isotopes' width in a flat branch. No separate long-range electric term is added to the phonons, so the splitting of longitudinal from transverse optical modes is missing at Γ and rough near it.

| Mode | THz | Width at 100 K | 300 K | 600 K | From isotopes | Lifetime at 300 K (ps) |
| --- | --- | --- | --- | --- | --- | --- |
| 4 | 0.97 | 0.0254 | 0.0799 | 0.1606 | 0.0002 | 1.99 |
| 5 | 1.35 | 0.0207 | 0.0668 | 0.1348 | 0.0002 | 2.38 |
| 6 | 1.68 | 0.0423 | 0.1324 | 0.2661 | 0.0010 | 1.19 |
| 7 | 1.86 | 0.0237 | 0.0768 | 0.1549 | 0.0014 | 2.04 |
| 8 | 2.10 | 0.0247 | 0.0822 | 0.1663 | 0.0015 | 1.90 |
| 9 | 2.22 | 0.0923 | 0.3017 | 0.6095 | 0.0015 | 0.525 |
| 10 | 2.41 | 0.0294 | 0.1039 | 0.2131 | 0.0012 | 1.51 |
| 11 | 2.46 | 0.0421 | 0.1383 | 0.2795 | 0.0013 | 1.14 |
| 12 | 2.61 | 0.2798 | 0.9194 | 1.8577 | 0.0051 | 0.172 |
| 13 | 2.73 | 0.0698 | 0.2308 | 0.4666 | 0.0044 | 0.677 |
| 14 | 3.03 | 0.0544 | 0.1778 | 0.3592 | 0.0009 | 0.891 |
| 15 | 3.10 | 0.0987 | 0.3101 | 0.6238 | 0.0019 | 0.510 |
| 16 | 3.19 | 0.0580 | 0.1920 | 0.3882 | 0.0017 | 0.822 |
| 17 | 3.32 | 0.0439 | 0.1417 | 0.2859 | 0.0037 | 1.09 |
| 18 | 3.56 | 0.0186 | 0.0600 | 0.1211 | 0.0055 | 2.43 |
| 19 | 3.68 | 0.0470 | 0.1534 | 0.3103 | 0.0089 | 0.981 |
| 20 | 3.76 | 0.0453 | 0.1476 | 0.2983 | 0.0026 | 1.06 |
| 21 | 4.04 | 0.0821 | 0.2515 | 0.5046 | 0.0050 | 0.621 |
| 22 | 4.46 | 0.0459 | 0.1415 | 0.2845 | 0.0057 | 1.08 |
| 23 | 4.58 | 0.0591 | 0.1807 | 0.3630 | 0.0183 | 0.799 |
| 24 | 5.06 | 0.3992 | 1.2059 | 2.4199 | 0.0049 | 0.131 |
| 25 | 5.29 | 0.0628 | 0.1955 | 0.3937 | 0.0504 | 0.647 |
| 26 | 5.80 | 0.0817 | 0.2306 | 0.4590 | 0.2523 | 0.330 |
| 27 | 5.92 | 0.5117 | 1.4139 | 2.8061 | 0.0000 | 0.113 |
| 28 | 6.06 | 0.0488 | 0.1389 | 0.2770 | 0.0002 | 1.14 |
| 29 | 6.99 | 0.0337 | 0.0983 | 0.1967 | 0.3044 | 0.395 |
| 30 | 7.46 | 0.0524 | 0.1415 | 0.2802 | 0.1179 | 0.614 |
| 31 | 8.32 | 0.1100 | 0.3704 | 0.7543 | 0.0000 | 0.430 |
| 32 | 8.54 | 0.0298 | 0.0932 | 0.1880 | 0.1119 | 0.776 |
| 33 | 8.80 | 0.0208 | 0.0650 | 0.1310 | 0.1370 | 0.788 |
| 34 | 9.62 | 0.0663 | 0.1656 | 0.3247 | 0.0411 | 0.770 |
| 35 | 9.67 | 0.3019 | 0.7091 | 1.3790 | 0.6039 | 0.121 |
| 36 | 10.06 | 0.0180 | 0.0470 | 0.0925 | 0.2971 | 0.463 |
| 37 | 10.10 | 0.0238 | 0.0613 | 0.1205 | 0.1129 | 0.913 |
| 38 | 10.22 | 0.1161 | 0.3333 | 0.6644 | 0.0683 | 0.396 |
| 39 | 10.61 | 0.0725 | 0.1958 | 0.3871 | 0.0259 | 0.718 |
| 40 | 10.75 | 0.1947 | 0.5001 | 0.9818 | 0.0797 | 0.275 |
| 41 | 11.02 | 0.0175 | 0.0439 | 0.0861 | 0.0000 | 3.62 |
| 42 | 11.14 | 0.0483 | 0.1151 | 0.2236 | 0.1465 | 0.608 |

Over the whole mesh at 300 K, with the branches numbered by frequency and the means weighted by heat capacity:

| Branch | Mean THz | Heat capacity (kJ/(m³ K)) | Mean speed (km/s) | Mean width (THz) | Particle conductivity (mW/(m K)) |
| --- | --- | --- | --- | --- | --- |
| 1 | 0.61 | 37.6 | 0.701 | 0.0343 | 78.3 |
| 2 | 0.78 | 37.7 | 0.822 | 0.0438 | 73.6 |
| 3 | 0.97 | 37.6 | 0.803 | 0.0644 | 58.5 |
| 4 | 1.17 | 37.7 | 0.521 | 0.0961 | 9.7 |
| 5 | 1.45 | 37.6 | 0.419 | 0.0925 | 6.1 |
| 6 | 1.65 | 37.6 | 0.378 | 0.1053 | 3.5 |
| 7 | 1.81 | 37.5 | 0.334 | 0.1141 | 2.5 |
| 8 | 1.97 | 37.5 | 0.371 | 0.1327 | 2.6 |
| 9 | 2.10 | 37.4 | 0.369 | 0.1771 | 2.3 |
| 10 | 2.28 | 37.4 | 0.346 | 0.1357 | 2.5 |
| 11 | 2.45 | 37.3 | 0.362 | 0.2117 | 1.8 |
| 12 | 2.63 | 37.2 | 0.298 | 0.2443 | 1.5 |
| 13 | 2.76 | 37.2 | 0.287 | 0.1531 | 1.4 |
| 14 | 2.95 | 37.1 | 0.261 | 0.1808 | 1.0 |
| 15 | 3.13 | 37.0 | 0.391 | 0.1844 | 2.8 |
| 16 | 3.30 | 36.9 | 0.381 | 0.2105 | 1.7 |
| 17 | 3.45 | 36.8 | 0.340 | 0.2211 | 1.4 |
| 18 | 3.58 | 36.8 | 0.223 | 0.1443 | 0.9 |
| 19 | 3.70 | 36.7 | 0.264 | 0.2531 | 0.7 |
| 20 | 3.84 | 36.6 | 0.287 | 0.3706 | 0.9 |
| 21 | 4.09 | 36.5 | 0.205 | 0.2141 | 0.5 |
| 22 | 4.38 | 36.3 | 0.410 | 0.1978 | 2.1 |
| 23 | 4.56 | 36.2 | 0.219 | 0.2714 | 0.4 |
| 24 | 5.13 | 35.7 | 0.163 | 0.8620 | 0.1 |
| 25 | 5.31 | 35.6 | 0.221 | 0.3735 | 0.4 |
| 26 | 5.78 | 35.2 | 0.083 | 0.5666 | 0.0 |
| 27 | 5.99 | 35.0 | 0.146 | 0.5677 | 0.1 |
| 28 | 6.25 | 34.8 | 0.502 | 0.9802 | 0.8 |
| 29 | 7.00 | 34.1 | 0.075 | 0.3291 | 0.1 |
| 30 | 7.45 | 33.6 | 0.128 | 0.2464 | 0.2 |
| 31 | 8.47 | 32.5 | 0.393 | 0.4282 | 0.8 |
| 32 | 8.68 | 32.3 | 0.465 | 0.1867 | 2.6 |
| 33 | 8.85 | 32.1 | 0.379 | 0.1735 | 1.7 |
| 34 | 9.65 | 31.1 | 0.086 | 0.7818 | 0.0 |
| 35 | 9.80 | 30.9 | 0.305 | 0.6558 | 0.4 |
| 36 | 10.02 | 30.6 | 0.143 | 0.2575 | 0.2 |
| 37 | 10.10 | 30.5 | 0.212 | 0.2995 | 0.4 |
| 38 | 10.25 | 30.4 | 0.359 | 0.3110 | 0.9 |
| 39 | 10.69 | 29.8 | 0.243 | 0.3888 | 0.4 |
| 40 | 10.87 | 29.6 | 0.251 | 0.8295 | 0.2 |
| 41 | 11.11 | 29.2 | 0.315 | 0.2574 | 0.9 |
| 42 | 11.31 | 29.0 | 0.617 | 0.3435 | 2.4 |

The heat capacity comes to 1.47 MJ/(m³ K), and the last column to 0.269 W/(m K). The mean mode moves at 0.34 km/s and has a width of 0.29 THz, against a mean spacing between branches of 11.65/42 = 0.28 THz. Weighted by the particle conductivity, the median speed is 1.25 km/s, the median lifetime 7.3 ps and the median mean free path 9.0 nm.

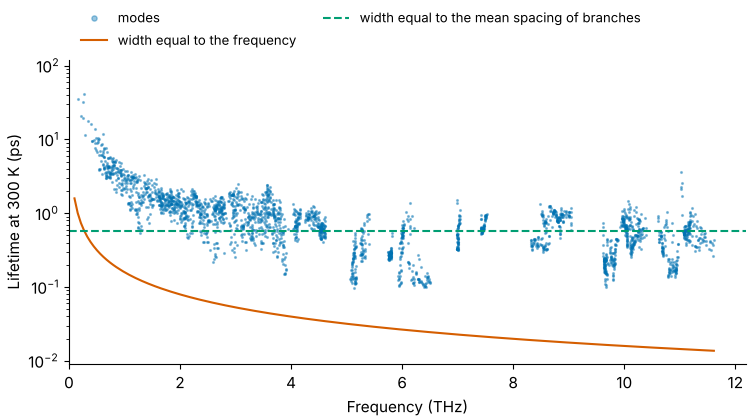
The lifetimes at 300 K of 2,500 modes of S1, picked at random from the mesh's distinct wave vectors. Modes below the dashed line overlap their neighbours, as do some above it where branches crowd. Below the solid line a mode would hardly oscillate, and none of those drawn lies there.

### The conductivity

Conductivities are in W/(m K). x, y and z are the Cartesian axes in which the conventional cell's unit vectors are a = (1.000, 0.000, 0.000), b = (0.282, 0.960, 0.000), c = (0.321, 0.097, 0.942).

| T (K) | xx | yy | zz | yz | xz | xy | Mean as particles | Mean between branches | Mean in total | Width ÷ frequency, capped at 100%, mean by heat capacity |
| --- | --- | --- | --- | --- | --- | --- | --- | --- | --- | --- |
| 50 | 1.557 | 2.545 | 1.504 | 0.079 | −0.223 | 0.243 | 1.842 | 0.026 | 1.869 | 0.9% |
| 100 | 0.738 | 1.197 | 0.735 | 0.039 | −0.112 | 0.118 | 0.824 | 0.066 | 0.890 | 2.0% |
| 150 | 0.523 | 0.845 | 0.533 | 0.027 | −0.084 | 0.086 | 0.538 | 0.096 | 0.634 | 2.9% |
| 200 | 0.428 | 0.686 | 0.444 | 0.021 | −0.072 | 0.072 | 0.402 | 0.117 | 0.520 | 3.8% |
| 300 | 0.344 | 0.539 | 0.365 | 0.016 | −0.061 | 0.058 | 0.269 | 0.146 | 0.416 | 5.6% |
| 400 | 0.308 | 0.470 | 0.331 | 0.013 | −0.056 | 0.051 | 0.203 | 0.167 | 0.370 | 7.4% |
| 500 | 0.291 | 0.431 | 0.314 | 0.012 | −0.053 | 0.047 | 0.163 | 0.182 | 0.345 | 9.2% |
| 600 | 0.282 | 0.407 | 0.305 | 0.011 | −0.051 | 0.043 | 0.136 | 0.195 | 0.331 | 11.0% |
| 750 | 0.278 | 0.385 | 0.298 | 0.010 | −0.049 | 0.040 | 0.110 | 0.211 | 0.321 | 13.7% |
| 900 | 0.279 | 0.373 | 0.297 | 0.009 | −0.047 | 0.037 | 0.092 | 0.225 | 0.316 | 16.5% |

At 300 K the principal values are 0.280, 0.412 and 0.555, and the terms between branches give 35% of the mean. From 300 to 600 K the mean goes as T to the power −0.33, where particles with a classical heat capacity would give −1. The value at 50 K hangs on few modes, and is the least sure.

With the heat capacity C, the mean conductivity gives the diffusivity κ/C, which sets how fast a change of temperature spreads, and the effusivity √(κC), which sets how much heat a surface takes up.

| T (K) | κ (W/(m K)) | C (MJ/(m³ K)) | Diffusivity (mm²/s) | Effusivity (W √s/(m² K)) |
| --- | --- | --- | --- | --- |
| 100 | 0.890 | 0.977 | 0.911 | 930 |
| 300 | 0.416 | 1.47 | 0.284 | 780 |
| 600 | 0.331 | 1.55 | 0.213 | 720 |

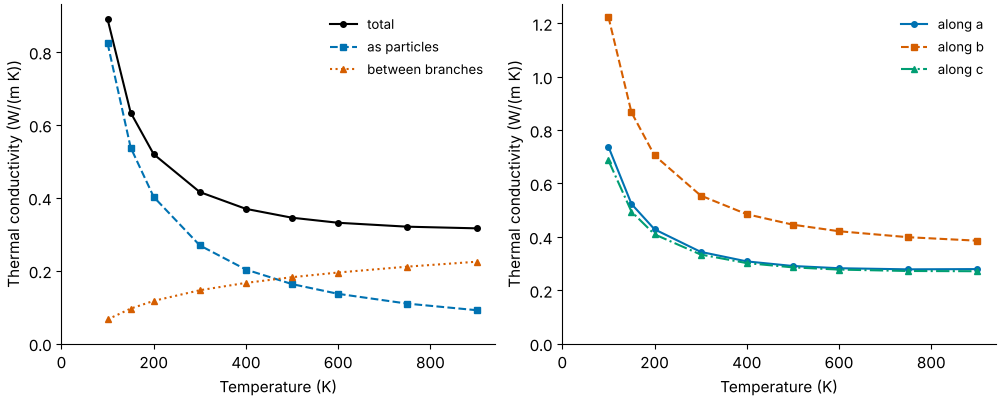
The lattice's thermal conductivity of S1, from the first run (on a mesh, with Lorentzian lines), as the mean over directions with its two parts (left), and in total along the conventional cell's axes (right).

### Which phonons carry it

| Frequency (THz) | Particle conductivity at 300 K (mW/(m K)) |
| --- | --- |
| 0.00 to 0.58 | 137.8 |
| 0.58 to 1.17 | 77.6 |
| 1.17 to 1.75 | 14.5 |
| 1.75 to 2.33 | 9.3 |
| 2.33 to 2.91 | 5.2 |
| 2.91 to 3.50 | 6.6 |
| 3.50 to 4.08 | 2.9 |
| 4.08 to 4.66 | 2.9 |
| 4.66 to 5.25 | 0.1 |
| 5.25 to 5.83 | 0.5 |
| 5.83 to 6.41 | 0.8 |
| 6.41 to 7.00 | 0.0 |
| 7.00 to 7.58 | 0.2 |
| 7.58 to 8.16 | 0.0 |
| 8.16 to 8.74 | 2.8 |
| 8.74 to 9.33 | 2.3 |
| 9.33 to 9.91 | 0.4 |
| 9.91 to 10.49 | 1.5 |
| 10.49 to 11.08 | 0.8 |
| 11.08 to 11.66 | 3.1 |

| Mean free path up to (nm) | Share of the particle conductivity |
| --- | --- |
| 0.12 | 0.6% |
| 0.24 | 2.5% |
| 0.48 | 7.7% |
| 0.96 | 15.4% |
| 1.9 | 22.2% |
| 3.9 | 33.9% |
| 7.7 | 45.6% |
| 15 | 65.7% |
| 31 | 77.9% |
| 62 | 98.3% |

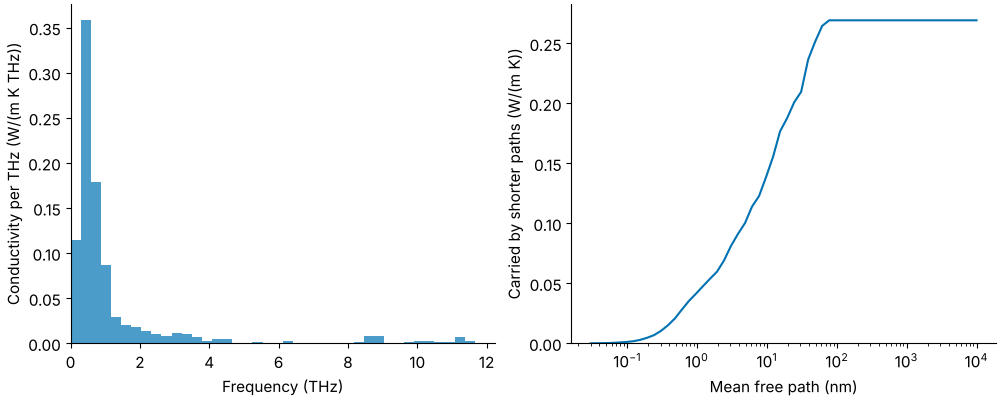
Which phonons of S1 carry the particle part of the conductivity at 300 K, by frequency (left) and accumulated over mean free path (right). Half of it comes from under 0.6 THz, and half from paths shorter than 9.0 nm.

Walls a distance L apart add a rate of about v/L to each mode. This is the mean conductivity with them, taking the terms between branches as unchanged, beside that of an isotopically pure crystal.

| T (K) | Large crystal | L = 10 nm | L = 30 nm | L = 100 nm | L = 1,000 nm | No isotopes |
| --- | --- | --- | --- | --- | --- | --- |
| 100 | 0.890 | 0.336 | 0.486 | 0.658 | 0.849 | 0.909 |
| 300 | 0.416 | 0.295 | 0.343 | 0.383 | 0.412 | 0.426 |
| 600 | 0.331 | 0.287 | 0.308 | 0.323 | 0.330 | 0.335 |

### Convergence

At 300 K, as means over directions in W/(m K):

| Run | Wave vectors | Range of the constants (Å) | As particles | Between branches | Total |
| --- | --- | --- | --- | --- | --- |
| Main | 540 | 6.31 | 0.269 | 0.146 | 0.416 |
| Coarser mesh | 245 | 6.31 | 0.256 | 0.147 | 0.404 |
| Coarser mesh and shorter range | 245 | 5.18 | 0.220 | 0.152 | 0.371 |

The bar below also uses the test against r²SCAN+rVV10 that was made for the thermal expansion, in which the potential's harmonic forces were 1.01 times DFT's, and its anharmonic ones 1.01 times.

The runs' differences give an error bar on the mean at 300 K. Where the finer mesh gives more, what a mesh misses is taken to go as its spacing. The particle part goes as the harmonic constants to the power 3.5, over the square of the cubic ones, and the coherence roughly as the root of the harmonic ones. Scaling each set to match DFT's forces gives the last two rows.

| Source | Arithmetic | Change (W/(m K)) |
| --- | --- | --- |
| Mesh, carried on to an endless one | (0.416 − 0.404)/(∛(540/245) − 1) | 0.040 |
| Range of the constants | 0.371 − 0.404 | −0.033 |
| The potential against DFT, in the particle part | 0.269 × (1.01²/1.01^3.5 − 1) | −0.004 |
| The potential against DFT, in the coherence | 0.146 × (1/√1.01 − 1) | −0.001 |

The root of the sum of their squares is 0.052 W/(m K).

A finite mesh misses the longest sound waves, and relaxation times treat collisions that keep the crystal momentum as if they resisted the flow. Both tend to make the value too low, and leaving out four-phonon scattering and defects makes it too high.

## The polymorph's values

At 300 K the mean is 0.42 ± 0.05 W/(m K). That bar is the mean's alone, and covers the mesh and the range of the third-order constants, and the potential's difference from DFT. It doesn't cover the harmonic supercell's size, four-phonon scattering, the shift of frequencies with temperature or defects, which may matter more.

At 300 K S1 conducts 0.344, 0.555 and 0.334 W/(m K) along its conventional axes a, b and c. Half of its particle part comes from mean free paths under 9.0 nm, and grains of 30 nm would bring the mean down to 0.343 W/(m K).

The formula for the coherence counts beating within one layer, chain or molecular unit as flow, even where no force joins that unit to the next. So it can overstate the conductivity across weak bonds, and with it the mean, which the bar doesn't cover. In S1 48% of the rms force at 600 K isn't harmonic, so its values at that temperature and above are rough. For Li in S1 40% of the rms force isn't harmonic at 100 K, so that element's motion is rough from there. No separate long-range electric term is added to the phonons, so the splitting of longitudinal from transverse optical modes is missing at Γ and rough near it. The values are for a perfect crystal, and assume that the phase survives at each temperature.


Relaxed in the learned potential, S1 has the same structure as S2, with no atom over 0.01 Å from its counterpart. So these values
  are that one structure's, and can't tell those polymorphs apart.



## Warnings and later runs

These are from the report's output for this calculation, and apply here too.



A mesh also misses the longest sound waves, so the heat that is carried as particles may be too low.

Further known sources of error: the Lorentzian lines, which overstate the terms between branches.
